# Raman spectra of a single crystal: Mg5Sn4O2F14, polymorph F1

The nominal charges in Mg5Sn4O2F14 are Mg +2, Sn +2, O -2 and F -1.

## Ordering F1-1 (P1)

It stands for 87% of the polymorph at 300 K. Its modes are its own, so what follows isn't averaged with other orderings.

The modes are from r²SCAN+rVV10, and the response to a field from r²SCAN, in our DFT code.

A single crystal shows a mode's Raman tensor entry by entry. With the laser polarised along i and the analyser along j, a line's area goes as the square of the entry ij, summed over a degenerate mode's partners, times (ν₀ − ν)⁴ (n + 1)/ν, as in a powder. The tensors are those calculated for the Raman spectrum, in the Cartesian axes of the relaxed cell, and are printed in its log.

The largest area is that of the mode at 78 cm⁻¹ (A) in the geometry xx, where the squared entry is 4.2145 Å⁴/amu. With that as 100, at 532 nm and 300 K, the areas are:

| cm⁻¹ | Symmetry | xx | yy | zz | yz | xz | xy |
| --- | --- | --- | --- | --- | --- | --- | --- |
| 38.3 | A | 52.6 | 0.0 | 0.2 | 0.0 | 0.0 | 0.5 |
| 42.1 | A | 26.0 | 0.1 | 1.8 | 0.0 | 1.2 | 0.1 |
| 50.1 | A | 3.9 | 0.2 | 0.2 | 0.3 | 0.1 | 1.8 |
| 52.7 | A | 0.3 | 0.3 | 0.7 | 0.5 | 0.1 | 3.9 |
| 55.8 | A | 0.5 | 0.3 | 0.1 | 0.0 | 0.0 | 0.3 |
| 61.6 | A | 13.8 | 0.4 | 0.3 | 0.0 | 0.3 | 0.5 |
| 64.6 | A | 18.5 | 1.2 | 0.6 | 0.6 | 0.0 | 0.6 |
| 67.3 | A | 1.3 | 1.7 | 1.4 | 0.1 | 0.3 | 1.1 |
| 68.7 | A | 13.1 | 2.3 | 1.4 | 0.0 | 0.0 | 2.9 |
| 71.9 | A | 10.9 | 0.3 | 0.1 | 0.0 | 0.0 | 0.0 |
| 75.3 | A | 70.5 | 0.6 | 0.0 | 0.1 | 0.2 | 0.3 |
| 78.1 | A | 100.0 | 1.2 | 0.4 | 0.2 | 0.1 | 0.1 |
| 82.6 | A | 15.5 | 0.2 | 0.1 | 0.4 | 0.0 | 1.0 |
| 86.7 | A | 58.7 | 0.7 | 1.2 | 0.5 | 0.2 | 0.1 |
| 88.3 | A | 1.6 | 0.0 | 0.0 | 1.1 | 0.1 | 1.1 |
| 93.6 | A | 0.0 | 0.2 | 0.3 | 0.2 | 0.0 | 2.1 |
| 95.3 | A | 6.6 | 2.0 | 0.5 | 0.2 | 0.6 | 0.0 |
| 95.7 | A | 0.0 | 0.1 | 0.0 | 0.6 | 0.2 | 1.0 |
| 97.6 | A | 0.2 | 0.4 | 0.5 | 0.2 | 0.0 | 0.3 |
| 103.9 | A | 11.9 | 0.1 | 0.0 | 0.4 | 0.0 | 3.2 |
| 106.5 | A | 0.2 | 0.2 | 0.7 | 0.3 | 0.1 | 0.4 |
| 110.1 | A | 0.0 | 0.0 | 0.1 | 0.1 | 0.0 | 0.2 |
| 110.8 | A | 18.8 | 0.2 | 0.0 | 1.1 | 0.0 | 2.3 |
| 118.4 | A | 7.3 | 0.6 | 0.0 | 0.0 | 0.0 | 0.2 |
| 119.5 | A | 4.0 | 0.2 | 0.0 | 0.0 | 0.1 | 0.4 |
| 123.6 | A | 3.4 | 0.2 | 0.0 | 0.0 | 0.0 | 0.2 |
| 125.5 | A | 2.8 | 0.1 | 0.0 | 0.0 | 0.0 | 0.0 |
| 127.5 | A | 12.2 | 0.1 | 0.1 | 0.3 | 0.0 | 0.9 |
| 130.8 | A | 0.1 | 0.0 | 0.1 | 0.0 | 0.0 | 1.1 |
| 132.3 | A | 3.9 | 0.1 | 0.0 | 0.0 | 0.1 | 1.2 |
| 135.2 | A | 14.6 | 0.9 | 0.0 | 0.0 | 0.1 | 0.0 |
| 138.8 | A | 0.1 | 0.0 | 0.0 | 0.0 | 0.0 | 0.0 |
| 139.4 | A | 1.4 | 0.1 | 0.0 | 0.3 | 0.0 | 0.6 |
| 146.5 | A | 14.8 | 0.8 | 0.0 | 0.0 | 0.0 | 0.1 |
| 147.2 | A | 19.9 | 1.4 | 0.0 | 0.0 | 0.0 | 0.0 |
| 150.1 | A | 4.0 | 0.1 | 0.1 | 0.0 | 0.0 | 0.0 |
| 153.0 | A | 1.4 | 0.0 | 0.0 | 0.1 | 0.0 | 0.0 |
| 155.9 | A | 0.3 | 0.5 | 0.2 | 0.1 | 0.0 | 1.2 |
| 158.3 | A | 3.1 | 0.0 | 0.1 | 0.0 | 0.0 | 0.3 |
| 161.8 | A | 2.8 | 0.7 | 0.1 | 0.2 | 0.0 | 3.2 |
| 167.5 | A | 0.1 | 0.0 | 0.0 | 0.2 | 0.0 | 4.2 |
| 170.0 | A | 0.2 | 0.6 | 0.1 | 0.0 | 0.2 | 0.1 |
| 172.7 | A | 0.4 | 0.0 | 0.0 | 0.1 | 0.0 | 0.8 |
| 177.4 | A | 0.0 | 1.0 | 0.3 | 0.0 | 0.0 | 0.1 |
| 178.7 | A | 0.0 | 0.4 | 0.6 | 0.0 | 0.1 | 0.0 |
| 180.9 | A | 0.2 | 0.6 | 0.0 | 0.0 | 0.1 | 4.8 |
| 183.5 | A | 0.0 | 0.3 | 0.3 | 0.3 | 0.0 | 7.1 |
| 184.8 | A | 2.3 | 0.0 | 0.0 | 0.0 | 0.0 | 2.4 |
| 188.3 | A | 1.3 | 0.4 | 0.0 | 0.0 | 0.0 | 0.0 |
| 191.3 | A | 1.4 | 0.5 | 0.0 | 0.1 | 0.1 | 0.1 |
| 196.3 | A | 0.6 | 0.1 | 0.0 | 0.0 | 0.0 | 2.3 |
| 200.8 | A | 0.3 | 0.0 | 0.0 | 0.0 | 0.0 | 0.7 |
| 202.5 | A | 2.3 | 1.1 | 0.2 | 0.0 | 0.3 | 0.0 |
| 206.3 | A | 0.8 | 0.1 | 0.0 | 0.0 | 0.0 | 0.1 |
| 207.6 | A | 0.0 | 0.6 | 0.9 | 0.0 | 0.1 | 0.2 |
| 213.3 | A | 2.0 | 1.6 | 0.6 | 0.0 | 0.3 | 0.3 |
| 217.3 | A | 0.7 | 0.4 | 0.2 | 0.1 | 0.1 | 0.3 |
| 219.7 | A | 5.4 | 5.9 | 3.1 | 0.1 | 0.2 | 0.2 |
| 222.1 | A | 3.1 | 1.7 | 0.1 | 0.0 | 0.1 | 0.0 |
| 225.9 | A | 0.0 | 0.1 | 0.0 | 0.0 | 0.3 | 0.3 |
| 227.7 | A | 2.3 | 0.0 | 0.0 | 0.0 | 0.0 | 0.1 |
| 229.0 | A | 8.6 | 0.3 | 0.0 | 0.0 | 0.0 | 0.0 |
| 233.9 | A | 0.4 | 0.3 | 0.0 | 0.0 | 0.0 | 0.0 |
| 238.6 | A | 7.8 | 0.0 | 0.1 | 0.0 | 0.0 | 0.1 |
| 243.7 | A | 1.9 | 0.0 | 0.1 | 0.0 | 0.0 | 0.0 |
| 244.9 | A | 3.1 | 0.2 | 0.1 | 0.0 | 0.0 | 0.2 |
| 249.0 | A | 2.5 | 0.7 | 0.1 | 0.0 | 0.0 | 0.1 |
| 250.2 | A | 0.4 | 0.0 | 0.1 | 0.0 | 0.0 | 0.0 |
| 251.0 | A | 1.1 | 0.0 | 0.0 | 0.0 | 0.0 | 0.0 |
| 255.1 | A | 0.1 | 0.3 | 0.1 | 0.0 | 0.0 | 0.1 |
| 261.8 | A | 0.6 | 0.1 | 0.0 | 0.0 | 0.0 | 0.1 |
| 265.8 | A | 0.2 | 0.0 | 0.0 | 0.0 | 0.0 | 0.0 |
| 266.0 | A | 0.0 | 0.0 | 0.0 | 0.0 | 0.0 | 0.0 |
| 272.4 | A | 0.6 | 0.0 | 0.0 | 0.0 | 0.0 | 0.0 |
| 274.2 | A | 3.6 | 0.1 | 0.0 | 0.0 | 0.0 | 0.1 |
| 281.1 | A | 0.2 | 0.1 | 0.2 | 0.0 | 0.0 | 0.0 |
| 283.8 | A | 1.3 | 0.0 | 0.0 | 0.0 | 0.0 | 0.0 |
| 286.2 | A | 3.0 | 0.0 | 0.4 | 0.0 | 0.0 | 0.0 |
| 290.6 | A | 1.1 | 0.3 | 0.2 | 0.1 | 0.0 | 0.0 |
| 293.0 | A | 0.0 | 0.0 | 0.0 | 0.0 | 0.0 | 0.0 |
| 296.0 | A | 0.1 | 0.0 | 0.0 | 0.0 | 0.0 | 0.0 |
| 300.7 | A | 2.6 | 0.8 | 0.5 | 0.0 | 0.0 | 0.1 |
| 304.3 | A | 0.0 | 0.0 | 0.1 | 0.0 | 0.0 | 0.2 |
| 307.3 | A | 0.1 | 0.0 | 0.0 | 0.0 | 0.0 | 0.0 |
| 311.1 | A | 0.6 | 0.0 | 0.0 | 0.0 | 0.0 | 0.0 |
| 312.8 | A | 0.3 | 0.2 | 0.0 | 0.0 | 0.0 | 0.1 |
| 313.5 | A | 0.3 | 0.3 | 0.0 | 0.0 | 0.0 | 0.0 |
| 315.7 | A | 0.0 | 0.0 | 0.1 | 0.0 | 0.0 | 0.0 |
| 316.6 | A | 0.0 | 0.1 | 0.0 | 0.0 | 0.0 | 0.1 |
| 324.0 | A | 0.1 | 0.0 | 0.0 | 0.0 | 0.0 | 0.0 |
| 325.8 | A | 0.4 | 0.0 | 0.0 | 0.0 | 0.0 | 0.1 |
| 330.9 | A | 0.0 | 0.0 | 0.0 | 0.0 | 0.0 | 0.4 |
| 335.9 | A | 0.4 | 0.0 | 0.1 | 0.0 | 0.0 | 0.1 |
| 338.5 | A | 0.1 | 0.1 | 0.0 | 0.0 | 0.0 | 0.2 |
| 343.4 | A | 0.0 | 0.0 | 0.0 | 0.0 | 0.0 | 0.2 |
| 355.2 | A | 0.0 | 0.0 | 0.0 | 0.0 | 0.0 | 0.4 |
| 358.3 | A | 0.0 | 0.0 | 0.0 | 0.0 | 0.1 | 0.4 |
| 359.4 | A | 0.0 | 0.0 | 0.0 | 0.0 | 0.0 | 1.2 |
| 363.7 | A | 0.0 | 0.0 | 0.0 | 0.0 | 0.0 | 0.3 |
| 365.6 | A | 0.0 | 0.0 | 0.0 | 0.0 | 0.0 | 0.0 |
| 367.3 | A | 0.0 | 0.0 | 0.0 | 0.0 | 0.1 | 0.2 |
| 370.7 | A | 0.0 | 0.0 | 0.0 | 0.0 | 0.0 | 0.0 |
| 373.4 | A | 0.1 | 0.0 | 0.0 | 0.0 | 0.0 | 0.0 |
| 381.7 | A | 0.0 | 0.0 | 0.0 | 0.1 | 0.0 | 0.1 |
| 386.9 | A | 0.0 | 0.0 | 0.0 | 0.0 | 0.0 | 0.0 |
| 390.5 | A | 0.2 | 0.3 | 0.0 | 0.0 | 0.0 | 0.0 |
| 392.6 | A | 0.0 | 0.0 | 0.0 | 0.0 | 0.0 | 0.2 |
| 402.3 | A | 0.0 | 0.0 | 0.0 | 0.0 | 0.0 | 0.1 |
| 405.1 | A | 0.1 | 0.0 | 0.0 | 0.0 | 0.0 | 0.0 |
| 409.2 | A | 0.3 | 0.0 | 0.0 | 0.0 | 0.0 | 0.0 |
| 412.2 | A | 0.1 | 0.0 | 0.0 | 0.0 | 0.0 | 0.0 |
| 414.1 | A | 0.4 | 0.1 | 0.1 | 0.0 | 0.0 | 0.1 |
| 418.5 | A | 0.0 | 0.0 | 0.0 | 0.0 | 0.0 | 0.0 |
| 424.2 | A | 0.0 | 0.1 | 0.1 | 0.0 | 0.0 | 0.1 |
| 425.6 | A | 0.1 | 0.1 | 0.2 | 0.0 | 0.0 | 0.0 |
| 429.0 | A | 0.0 | 0.0 | 0.0 | 0.0 | 0.0 | 0.0 |
| 430.0 | A | 0.8 | 0.2 | 0.1 | 0.0 | 0.1 | 0.0 |
| 432.2 | A | 0.0 | 0.0 | 0.0 | 0.0 | 0.0 | 0.3 |
| 435.3 | A | 0.2 | 0.1 | 0.1 | 0.2 | 0.0 | 0.1 |
| 441.6 | A | 0.0 | 0.1 | 0.0 | 0.0 | 0.0 | 0.2 |
| 443.8 | A | 0.2 | 0.7 | 0.1 | 0.2 | 0.0 | 0.0 |
| 445.9 | A | 0.0 | 0.1 | 0.1 | 0.0 | 0.0 | 0.2 |
| 448.8 | A | 0.5 | 0.4 | 0.1 | 0.4 | 0.0 | 0.0 |
| 453.8 | A | 0.0 | 0.0 | 0.0 | 0.0 | 0.0 | 0.0 |
| 458.4 | A | 0.4 | 0.2 | 0.0 | 0.0 | 0.0 | 0.4 |
| 462.3 | A | 0.0 | 0.0 | 0.0 | 0.0 | 0.0 | 0.1 |
| 462.8 | A | 0.0 | 0.0 | 0.0 | 0.0 | 0.0 | 0.1 |
| 466.1 | A | 0.0 | 0.0 | 0.0 | 0.0 | 0.0 | 0.0 |
| 472.9 | A | 0.2 | 0.1 | 0.1 | 0.0 | 0.0 | 0.0 |
| 476.9 | A | 0.0 | 0.1 | 0.1 | 0.0 | 0.0 | 0.0 |
| 478.9 | A | 0.2 | 0.2 | 0.0 | 0.0 | 0.0 | 0.0 |
| 484.8 | A | 0.0 | 0.0 | 0.0 | 0.0 | 0.0 | 0.0 |
| 489.8 | A | 0.1 | 0.1 | 0.0 | 0.0 | 0.0 | 0.2 |
| 494.5 | A | 0.1 | 0.2 | 0.1 | 0.0 | 0.0 | 0.0 |
| 498.1 | A | 0.0 | 0.0 | 0.1 | 0.1 | 0.0 | 0.1 |
| 503.8 | A | 0.3 | 0.3 | 0.3 | 0.0 | 0.0 | 0.1 |
| 511.9 | A | 0.1 | 0.1 | 0.0 | 0.1 | 0.0 | 0.1 |
| 514.0 | A | 0.2 | 0.1 | 0.1 | 0.0 | 0.0 | 0.0 |
| 528.4 | A | 0.0 | 0.0 | 0.0 | 0.0 | 0.0 | 0.1 |
| 536.4 | A | 0.0 | 0.1 | 0.1 | 0.0 | 0.0 | 0.0 |
| 545.0 | A | 0.1 | 0.1 | 0.0 | 0.0 | 0.0 | 0.0 |
| 548.1 | A | 0.1 | 0.3 | 0.0 | 0.0 | 0.0 | 0.0 |
| 556.3 | A | 0.1 | 0.3 | 0.0 | 0.0 | 0.0 | 0.0 |
| 575.1 | A | 0.1 | 0.0 | 0.0 | 0.0 | 0.0 | 0.0 |
| 577.0 | A | 1.2 | 0.7 | 0.1 | 0.0 | 0.0 | 0.1 |
| 596.2 | A | 0.6 | 0.2 | 0.2 | 0.0 | 0.0 | 0.2 |
| 598.7 | A | 0.6 | 0.2 | 0.3 | 0.0 | 0.1 | 0.1 |

The polar modes' values are for transverse waves, and a geometry that makes a longitudinal or an oblique wave would shift them.

The Raman tensors are static ones, which hold for a laser well below the crystal's electronic transitions. On its k-mesh, r²SCAN+rVV10 gives 2.38 eV for both the gap and the smallest direct gap. The r²SCAN run for the field gives a gap of 2.40 eV on its own mesh. The laser's 2.33 eV is 0.05 eV below the smallest calculated gap, where the approach to resonance can already strengthen some lines more than others.

These gaps are only a guide to where absorption starts, since semilocal functionals tend to make gaps too small, a k-mesh can miss the band edges, and excitons are left out. The modes' frequencies and symmetries don't depend on the laser, but the strengths are those of scattering far from resonance, and a spectrum measured with this laser may have different ones.

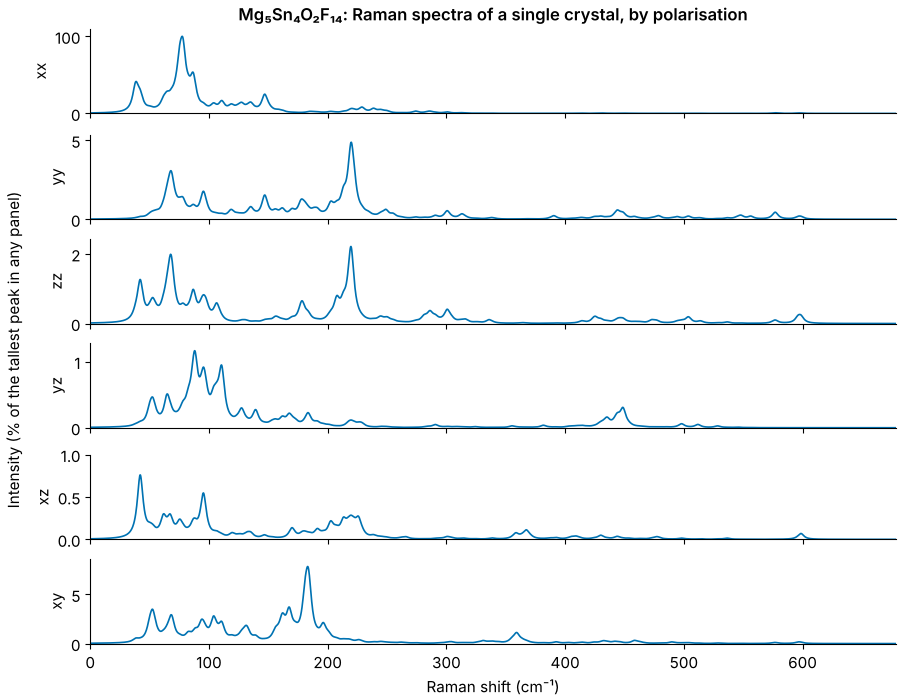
The Raman spectra of a single crystal of ordering F1-1 (P1) at 532 nm and 300 K, with resonance left out. Each panel's two letters are the Cartesian axes along which the incoming and the scattered light are polarised, and each has its own scale. Lines are drawn 6 cm⁻¹ wide.

## Ordering F1-4 (P1)

It stands for 13% of the polymorph at 300 K. Its modes are its own, so what follows isn't averaged with other orderings.

The modes are from r²SCAN+rVV10, and the response to a field from r²SCAN, in our DFT code.

A single crystal shows a mode's Raman tensor entry by entry. With the laser polarised along i and the analyser along j, a line's area goes as the square of the entry ij, summed over a degenerate mode's partners, times (ν₀ − ν)⁴ (n + 1)/ν, as in a powder. The tensors are those calculated for the Raman spectrum, in the Cartesian axes of the relaxed cell, and are printed in its log.

The largest area is that of the mode at 56 cm⁻¹ (A) in the geometry xx, where the squared entry is 3.1365 Å⁴/amu. With that as 100, at 532 nm and 300 K, the areas are:

| cm⁻¹ | Symmetry | xx | yy | zz | yz | xz | xy |
| --- | --- | --- | --- | --- | --- | --- | --- |
| 37.5 | A | 15.4 | 0.7 | 0.0 | 0.0 | 0.6 | 5.0 |
| 43.9 | A | 31.8 | 2.3 | 0.4 | 0.1 | 0.0 | 0.0 |
| 44.1 | A | 10.9 | 0.4 | 0.8 | 0.6 | 0.0 | 0.0 |
| 51.9 | A | 16.3 | 0.0 | 0.0 | 1.4 | 0.0 | 0.7 |
| 54.9 | A | 6.2 | 0.8 | 0.0 | 0.0 | 0.2 | 0.4 |
| 55.6 | A | 100.0 | 3.1 | 0.0 | 0.5 | 0.6 | 4.9 |
| 62.2 | A | 59.7 | 0.0 | 0.0 | 0.5 | 0.2 | 1.0 |
| 63.9 | A | 2.4 | 5.5 | 0.5 | 0.9 | 0.0 | 0.8 |
| 72.7 | A | 51.7 | 0.1 | 0.4 | 0.0 | 0.1 | 0.3 |
| 74.3 | A | 45.5 | 0.3 | 0.0 | 0.0 | 0.3 | 0.7 |
| 76.4 | A | 8.3 | 0.4 | 0.3 | 0.0 | 0.0 | 0.9 |
| 82.9 | A | 16.0 | 0.6 | 0.3 | 1.7 | 0.3 | 1.1 |
| 85.7 | A | 0.9 | 0.1 | 0.1 | 0.7 | 0.0 | 0.2 |
| 86.9 | A | 5.2 | 0.2 | 0.1 | 0.4 | 0.4 | 2.6 |
| 90.5 | A | 0.0 | 0.2 | 0.1 | 0.7 | 0.9 | 0.0 |
| 93.2 | A | 38.0 | 0.3 | 0.0 | 0.1 | 1.7 | 2.9 |
| 96.2 | A | 0.2 | 0.0 | 0.5 | 0.3 | 0.6 | 2.5 |
| 99.2 | A | 0.0 | 0.2 | 0.5 | 0.0 | 0.0 | 0.2 |
| 101.9 | A | 0.2 | 0.5 | 0.3 | 0.0 | 0.0 | 1.1 |
| 105.3 | A | 0.0 | 0.0 | 0.2 | 0.0 | 0.0 | 0.2 |
| 110.1 | A | 0.6 | 0.0 | 0.0 | 0.0 | 0.3 | 0.6 |
| 116.9 | A | 0.2 | 0.0 | 0.0 | 0.0 | 0.1 | 0.5 |
| 119.4 | A | 5.9 | 0.1 | 0.2 | 0.0 | 0.1 | 0.6 |
| 123.3 | A | 4.0 | 0.1 | 0.0 | 0.1 | 0.3 | 0.0 |
| 124.2 | A | 0.1 | 0.1 | 0.1 | 0.0 | 0.3 | 4.3 |
| 125.4 | A | 2.5 | 0.4 | 0.1 | 0.1 | 0.1 | 0.2 |
| 128.7 | A | 7.0 | 0.1 | 0.0 | 0.0 | 0.0 | 0.8 |
| 130.9 | A | 0.2 | 0.1 | 0.0 | 0.0 | 0.1 | 0.8 |
| 134.6 | A | 1.3 | 0.0 | 0.1 | 0.1 | 0.2 | 0.2 |
| 137.8 | A | 1.3 | 0.0 | 0.1 | 0.0 | 0.0 | 0.6 |
| 140.6 | A | 1.4 | 0.3 | 0.0 | 0.0 | 0.0 | 0.0 |
| 143.7 | A | 0.2 | 0.7 | 0.0 | 0.1 | 0.0 | 1.1 |
| 145.3 | A | 1.1 | 0.3 | 0.0 | 0.2 | 0.0 | 0.1 |
| 149.9 | A | 11.9 | 1.3 | 0.0 | 0.3 | 0.0 | 0.1 |
| 152.8 | A | 0.3 | 0.2 | 0.3 | 0.0 | 0.0 | 0.0 |
| 158.3 | A | 10.8 | 0.4 | 0.4 | 0.2 | 0.0 | 1.6 |
| 159.5 | A | 0.0 | 0.3 | 0.0 | 0.1 | 0.0 | 0.0 |
| 160.6 | A | 5.7 | 2.0 | 0.1 | 0.0 | 0.0 | 0.2 |
| 162.3 | A | 6.8 | 0.2 | 0.2 | 0.1 | 0.0 | 1.1 |
| 165.2 | A | 0.3 | 1.2 | 0.1 | 0.0 | 0.0 | 0.1 |
| 169.2 | A | 4.0 | 1.4 | 0.3 | 0.0 | 0.2 | 1.3 |
| 175.6 | A | 0.1 | 0.0 | 0.0 | 0.0 | 0.1 | 0.2 |
| 177.3 | A | 0.1 | 0.0 | 0.0 | 0.0 | 0.1 | 2.5 |
| 179.4 | A | 0.1 | 0.1 | 0.2 | 0.1 | 0.1 | 1.2 |
| 181.0 | A | 1.1 | 0.7 | 0.2 | 0.0 | 0.0 | 2.1 |
| 183.8 | A | 1.1 | 0.0 | 0.0 | 0.0 | 0.0 | 1.0 |
| 188.2 | A | 7.3 | 0.5 | 0.0 | 0.0 | 0.0 | 0.3 |
| 192.2 | A | 0.0 | 0.1 | 0.0 | 0.0 | 0.2 | 0.7 |
| 195.6 | A | 0.4 | 0.2 | 0.0 | 0.0 | 0.1 | 0.0 |
| 199.6 | A | 0.0 | 0.1 | 0.0 | 0.0 | 0.1 | 0.5 |
| 200.5 | A | 0.1 | 0.1 | 0.0 | 0.0 | 0.0 | 0.1 |
| 202.1 | A | 0.0 | 0.3 | 0.3 | 0.0 | 0.1 | 0.7 |
| 205.4 | A | 0.3 | 0.1 | 0.0 | 0.1 | 0.0 | 0.4 |
| 209.5 | A | 2.4 | 2.6 | 0.8 | 0.0 | 0.2 | 1.7 |
| 213.1 | A | 0.9 | 1.4 | 0.4 | 0.1 | 0.0 | 0.0 |
| 217.7 | A | 0.0 | 0.0 | 0.3 | 0.1 | 0.0 | 0.1 |
| 218.3 | A | 1.8 | 1.6 | 0.4 | 0.0 | 0.2 | 0.0 |
| 222.0 | A | 0.4 | 0.0 | 0.0 | 0.1 | 0.0 | 0.6 |
| 223.5 | A | 1.5 | 0.0 | 0.0 | 0.0 | 0.0 | 0.1 |
| 227.8 | A | 0.0 | 0.0 | 0.0 | 0.0 | 0.0 | 0.0 |
| 233.0 | A | 1.1 | 0.0 | 0.0 | 0.0 | 0.0 | 0.1 |
| 237.4 | A | 1.1 | 0.1 | 0.0 | 0.0 | 0.0 | 0.0 |
| 239.2 | A | 13.6 | 0.2 | 0.0 | 0.0 | 0.0 | 0.2 |
| 240.6 | A | 0.2 | 0.5 | 0.0 | 0.0 | 0.1 | 0.2 |
| 243.6 | A | 0.9 | 1.1 | 0.6 | 0.0 | 0.0 | 0.0 |
| 249.8 | A | 0.2 | 0.0 | 0.0 | 0.1 | 0.0 | 0.1 |
| 250.4 | A | 0.1 | 0.0 | 0.0 | 0.0 | 0.0 | 0.0 |
| 253.2 | A | 2.1 | 0.6 | 0.6 | 0.0 | 0.0 | 0.0 |
| 256.7 | A | 0.3 | 0.0 | 0.1 | 0.0 | 0.0 | 0.0 |
| 260.6 | A | 0.0 | 0.0 | 0.1 | 0.0 | 0.0 | 0.0 |
| 265.1 | A | 1.6 | 0.2 | 0.2 | 0.0 | 0.0 | 0.0 |
| 266.0 | A | 0.0 | 0.0 | 0.1 | 0.1 | 0.0 | 0.0 |
| 270.2 | A | 0.1 | 0.0 | 0.1 | 0.0 | 0.0 | 0.1 |
| 272.2 | A | 2.8 | 0.5 | 0.5 | 0.0 | 0.0 | 0.1 |
| 275.9 | A | 0.0 | 0.1 | 0.0 | 0.0 | 0.0 | 0.0 |
| 281.9 | A | 3.3 | 0.6 | 0.5 | 0.1 | 0.1 | 0.0 |
| 283.8 | A | 1.3 | 0.0 | 0.0 | 0.0 | 0.0 | 0.1 |
| 292.2 | A | 0.2 | 0.2 | 0.1 | 0.0 | 0.0 | 0.1 |
| 293.1 | A | 0.1 | 0.0 | 0.1 | 0.0 | 0.0 | 0.0 |
| 295.1 | A | 1.6 | 0.3 | 0.2 | 0.0 | 0.0 | 0.3 |
| 298.7 | A | 0.0 | 0.0 | 0.0 | 0.0 | 0.0 | 0.0 |
| 301.7 | A | 0.2 | 0.0 | 0.0 | 0.0 | 0.0 | 0.1 |
| 304.0 | A | 0.1 | 0.1 | 0.0 | 0.0 | 0.0 | 0.1 |
| 309.3 | A | 0.2 | 0.0 | 0.0 | 0.0 | 0.0 | 0.2 |
| 311.7 | A | 0.2 | 0.0 | 0.0 | 0.0 | 0.0 | 0.0 |
| 312.8 | A | 0.0 | 0.1 | 0.0 | 0.0 | 0.0 | 0.1 |
| 313.2 | A | 0.2 | 0.0 | 0.0 | 0.0 | 0.0 | 0.0 |
| 316.5 | A | 0.3 | 0.1 | 0.0 | 0.0 | 0.0 | 0.0 |
| 321.3 | A | 0.4 | 0.0 | 0.0 | 0.0 | 0.0 | 0.0 |
| 324.7 | A | 0.3 | 0.0 | 0.0 | 0.0 | 0.0 | 0.2 |
| 329.9 | A | 0.0 | 0.0 | 0.1 | 0.0 | 0.0 | 0.1 |
| 331.6 | A | 0.4 | 0.0 | 0.0 | 0.0 | 0.0 | 0.2 |
| 333.8 | A | 0.1 | 0.0 | 0.0 | 0.0 | 0.0 | 0.3 |
| 339.8 | A | 0.0 | 0.0 | 0.0 | 0.0 | 0.0 | 0.8 |
| 347.1 | A | 0.1 | 0.2 | 0.0 | 0.2 | 0.0 | 0.0 |
| 348.6 | A | 0.0 | 0.0 | 0.0 | 0.0 | 0.0 | 0.4 |
| 350.9 | A | 0.0 | 0.2 | 0.0 | 0.1 | 0.0 | 0.6 |
| 354.7 | A | 0.1 | 0.0 | 0.0 | 0.0 | 0.0 | 0.3 |
| 358.1 | A | 0.2 | 0.1 | 0.0 | 0.0 | 0.0 | 0.1 |
| 362.7 | A | 0.0 | 0.1 | 0.0 | 0.0 | 0.0 | 0.2 |
| 364.8 | A | 0.0 | 0.0 | 0.0 | 0.0 | 0.2 | 0.5 |
| 370.1 | A | 0.0 | 0.0 | 0.0 | 0.0 | 0.1 | 0.1 |
| 375.0 | A | 0.0 | 0.1 | 0.0 | 0.0 | 0.0 | 0.0 |
| 380.2 | A | 0.0 | 0.0 | 0.0 | 0.0 | 0.0 | 0.0 |
| 381.3 | A | 0.3 | 0.0 | 0.0 | 0.0 | 0.0 | 0.1 |
| 383.5 | A | 0.0 | 0.1 | 0.0 | 0.0 | 0.0 | 0.0 |
| 387.2 | A | 0.2 | 0.0 | 0.0 | 0.0 | 0.1 | 0.2 |
| 390.7 | A | 0.4 | 0.2 | 0.1 | 0.1 | 0.0 | 0.0 |
| 397.9 | A | 0.2 | 0.0 | 0.0 | 0.0 | 0.0 | 0.0 |
| 407.3 | A | 0.2 | 0.0 | 0.0 | 0.0 | 0.0 | 0.0 |
| 408.3 | A | 0.3 | 0.2 | 0.1 | 0.1 | 0.0 | 0.0 |
| 411.0 | A | 0.4 | 0.2 | 0.0 | 0.0 | 0.0 | 0.1 |
| 417.4 | A | 0.2 | 0.2 | 0.2 | 0.0 | 0.0 | 0.4 |
| 419.9 | A | 0.2 | 0.1 | 0.1 | 0.0 | 0.0 | 0.0 |
| 420.3 | A | 0.2 | 0.1 | 0.2 | 0.0 | 0.0 | 0.0 |
| 425.9 | A | 0.1 | 0.1 | 0.0 | 0.0 | 0.0 | 0.2 |
| 428.4 | A | 1.8 | 0.7 | 0.2 | 0.2 | 0.0 | 0.1 |
| 431.1 | A | 0.0 | 0.0 | 0.1 | 0.0 | 0.0 | 0.0 |
| 432.8 | A | 2.3 | 0.3 | 0.0 | 0.0 | 0.0 | 0.0 |
| 436.3 | A | 0.1 | 0.1 | 0.0 | 0.0 | 0.0 | 0.0 |
| 440.9 | A | 0.0 | 0.0 | 0.0 | 0.0 | 0.0 | 0.0 |
| 442.6 | A | 0.0 | 0.0 | 0.0 | 0.0 | 0.0 | 0.0 |
| 448.5 | A | 0.1 | 0.0 | 0.0 | 0.1 | 0.0 | 0.0 |
| 452.3 | A | 0.0 | 0.0 | 0.0 | 0.0 | 0.0 | 0.0 |
| 453.6 | A | 0.1 | 0.0 | 0.0 | 0.0 | 0.0 | 0.1 |
| 459.6 | A | 0.3 | 0.0 | 0.0 | 0.0 | 0.0 | 0.0 |
| 463.4 | A | 0.0 | 0.0 | 0.0 | 0.0 | 0.0 | 0.0 |
| 466.7 | A | 0.3 | 0.1 | 0.1 | 0.0 | 0.0 | 0.0 |
| 472.8 | A | 0.2 | 0.1 | 0.0 | 0.0 | 0.0 | 0.0 |
| 479.0 | A | 1.0 | 0.1 | 0.0 | 0.0 | 0.0 | 0.0 |
| 481.8 | A | 0.3 | 0.0 | 0.0 | 0.0 | 0.0 | 0.0 |
| 489.0 | A | 0.4 | 0.2 | 0.0 | 0.0 | 0.0 | 0.1 |
| 492.8 | A | 0.4 | 0.2 | 0.0 | 0.0 | 0.0 | 0.0 |
| 496.6 | A | 0.1 | 0.0 | 0.1 | 0.0 | 0.0 | 0.0 |
| 509.8 | A | 0.6 | 0.3 | 0.2 | 0.0 | 0.0 | 0.0 |
| 511.1 | A | 1.2 | 0.1 | 0.0 | 0.0 | 0.0 | 0.0 |
| 519.3 | A | 0.1 | 0.1 | 0.0 | 0.0 | 0.0 | 0.0 |
| 524.6 | A | 1.1 | 0.4 | 0.1 | 0.0 | 0.0 | 0.2 |
| 527.2 | A | 0.1 | 0.1 | 0.0 | 0.0 | 0.0 | 0.0 |
| 531.5 | A | 0.1 | 0.1 | 0.0 | 0.0 | 0.0 | 0.0 |
| 547.9 | A | 0.0 | 0.2 | 0.0 | 0.0 | 0.0 | 0.0 |
| 552.5 | A | 0.2 | 0.1 | 0.0 | 0.0 | 0.0 | 0.0 |
| 574.2 | A | 0.0 | 0.1 | 0.0 | 0.0 | 0.0 | 0.2 |
| 584.5 | A | 1.5 | 0.6 | 0.1 | 0.0 | 0.0 | 0.0 |
| 591.8 | A | 0.0 | 0.0 | 0.0 | 0.0 | 0.0 | 0.0 |
| 601.6 | A | 0.5 | 0.2 | 0.1 | 0.0 | 0.0 | 0.0 |
| 650.6 | A | 0.7 | 0.2 | 0.5 | 0.3 | 0.0 | 0.0 |

The polar modes' values are for transverse waves, and a geometry that makes a longitudinal or an oblique wave would shift them.

The Raman tensors are static ones, which hold for a laser well below the crystal's electronic transitions. On its k-mesh, r²SCAN+rVV10 gives 2.66 eV for both the gap and the smallest direct gap. The r²SCAN run for the field gives a gap of 2.68 eV on its own mesh. The laser's 2.33 eV is 0.33 eV below the smallest calculated gap, where the approach to resonance can already strengthen some lines more than others.

These gaps are only a guide to where absorption starts, since semilocal functionals tend to make gaps too small, a k-mesh can miss the band edges, and excitons are left out. The modes' frequencies and symmetries don't depend on the laser, but the strengths are those of scattering far from resonance, and a spectrum measured with this laser may have different ones.

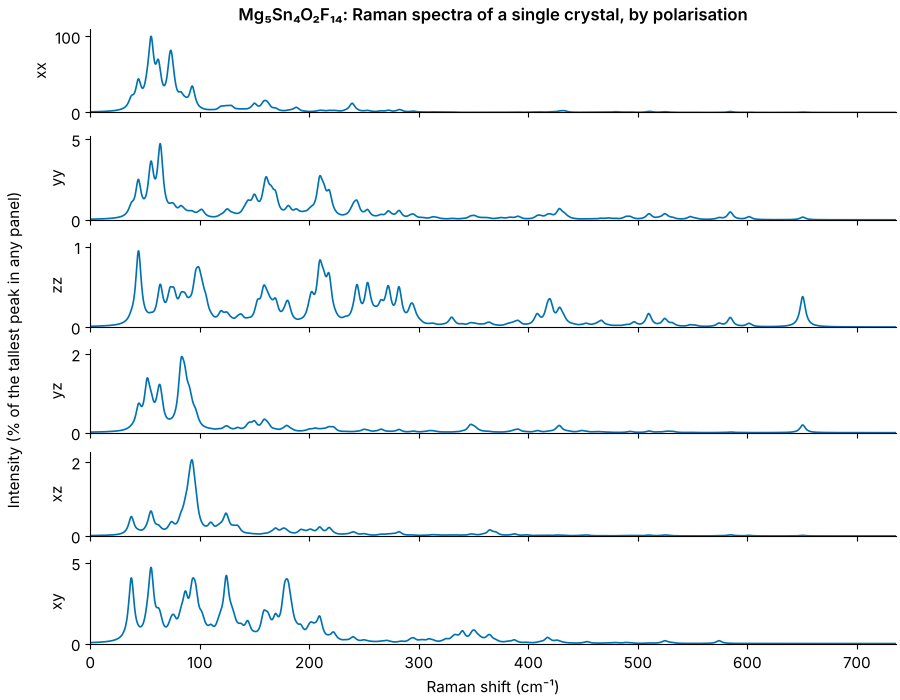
The Raman spectra of a single crystal of ordering F1-4 (P1) at 532 nm and 300 K, with resonance left out. Each panel's two letters are the Cartesian axes along which the incoming and the scattered light are polarised, and each has its own scale. Lines are drawn 6 cm⁻¹ wide.
